# Phonon polaritons: Ga3CoCl6, polymorph S1

The nominal charges in Ga3CoCl6 are Ga +1, Co +3 and Cl -1.

The modes are from r²SCAN+rVV10, and the response to a field from r²SCAN, in our DFT code.

Light and a polar vibration of the same frequency mix into a phonon polariton. Its wave vector is k = 2πν√ε(ν), where ε(ν) is ε∞ plus each mode's S/(ν₀² − ν²). The strengths S follow from the Born charges and the modes, and are printed in the log of the infrared spectrum.

With ε∞ of 5.012, 5.012 and 4.426 along x, y and z, and without damping, these give the following. A dash marks a negative permittivity, at which no wave travels.

| cm⁻¹ | ε xx | ε yy | ε zz | k/2π along x, y, z's fields (cm⁻¹) |
| --- | --- | --- | --- | --- |
| 5.4 | 8.71 | 8.71 | 7.80 | 16 16 15 |
| 10.4 | 8.72 | 8.72 | 7.81 | 31 31 29 |
| 15.4 | 8.73 | 8.73 | 7.83 | 46 46 43 |
| 20.4 | 8.75 | 8.75 | 7.86 | 60 60 57 |
| 25.4 | 8.78 | 8.78 | 7.90 | 75 75 71 |
| 30.4 | 8.81 | 8.81 | 7.94 | 90 90 86 |
| 35.4 | 8.85 | 8.85 | 8.00 | 105 105 100 |
| 40.4 | 8.89 | 8.89 | 8.07 | 120 120 115 |
| 45.4 | 8.95 | 8.95 | 8.16 | 136 136 130 |
| 50.4 | 9.01 | 9.01 | 8.27 | 151 151 145 |
| 55.4 | 9.08 | 9.08 | 8.41 | 167 167 161 |
| 60.4 | 9.17 | 9.17 | 8.59 | 183 183 177 |
| 65.4 | 9.27 | 9.27 | 8.84 | 199 199 194 |
| 70.4 | 9.38 | 9.38 | 9.23 | 216 216 214 |
| 75.4 | 9.52 | 9.52 | 10.02 | 233 233 239 |
| 80.4 | 9.68 | 9.68 | 13.48 | 250 250 295 |
| 85.4 | 9.89 | 9.89 | 3.71 | 269 269 164 |
| 90.4 | 10.18 | 10.18 | 7.26 | 288 288 244 |
| 95.4 | 10.82 | 10.82 | 8.21 | 314 314 273 |
| 100.4 | 9.69 | 9.69 | 8.89 | 312 312 299 |
| 105.4 | 10.66 | 10.66 | 9.77 | 344 344 330 |
| 110.4 | 11.32 | 11.32 | 6.98 | 371 371 292 |
| 115.4 | 12.24 | 12.24 | 10.01 | 404 404 365 |
| 120.4 | 14.28 | 14.28 | 11.21 | 455 455 403 |
| 125.4 | 9.25 | 9.25 | 12.83 | 381 381 449 |
| 130.4 | 16.05 | 16.05 | 15.70 | 522 522 517 |
| 135.4 | 37.53 | 37.53 | 22.88 | 829 829 648 |
| 140.4 | -3.03 | -3.03 | 86.35 | – – 1305 |
| 145.4 | 7.65 | 7.65 | -18.89 | 402 402 – |
| 150.4 | 32.45 | 32.45 | -3.55 | 857 857 – |
| 155.4 | 1.20 | 1.20 | 1.02 | 171 171 157 |
| 160.4 | 5.37 | 5.37 | 4.08 | 372 372 324 |
| 165.4 | 7.06 | 7.06 | 55.66 | 439 439 1234 |
| 170.4 | 8.22 | 8.22 | 1.98 | 489 489 240 |
| 175.4 | 9.24 | 9.24 | 3.83 | 533 533 343 |
| 180.4 | 10.28 | 10.28 | 4.81 | 578 578 396 |
| 185.4 | 11.51 | 11.51 | 5.58 | 629 629 438 |
| 190.4 | 13.15 | 13.15 | 6.29 | 690 690 477 |
| 195.4 | 15.71 | 15.71 | 7.02 | 775 775 518 |
| 200.4 | 21.02 | 21.02 | 7.85 | 919 919 562 |
| 205.4 | 47.93 | 47.93 | 8.92 | 1422 1422 613 |
| 210.4 | -8.57 | -8.57 | 10.47 | – – 681 |
| 215.4 | 12.33 | 12.33 | 14.49 | 756 756 820 |
| 220.4 | 46.55 | 46.55 | 16.31 | 1504 1504 890 |
| 225.4 | -38.43 | -38.43 | 31.65 | – – 1268 |
| 230.4 | -10.11 | -10.11 | -106.83 | – – – |
| 235.4 | -3.66 | -3.66 | -12.72 | – – – |
| 240.4 | -0.53 | -0.53 | -4.10 | – – – |
| 245.4 | 1.50 | 1.50 | -0.56 | 300 300 – |
| 250.4 | 3.08 | 3.08 | 1.72 | 439 439 328 |
| 255.4 | 4.54 | 4.54 | 3.90 | 544 544 504 |
| 260.4 | 6.17 | 6.17 | 7.61 | 647 647 718 |
| 265.4 | 8.51 | 8.51 | 42.55 | 774 774 1731 |
| 270.4 | 13.78 | 13.78 | -7.22 | 1004 1004 – |
| 275.4 | 335.15 | 335.15 | -1.62 | 5042 5042 – |
| 280.4 | 0.99 | 0.99 | 0.25 | 280 280 140 |
| 285.4 | 30.75 | 30.75 | 1.31 | 1583 1583 327 |
| 290.4 | -9.55 | -9.55 | 2.10 | – – 421 |
| 295.4 | -1.96 | -1.96 | 2.82 | – – 496 |
| 300.4 | 0.89 | 0.89 | 3.66 | 284 284 575 |
| 305.4 | 3.09 | 3.09 | 5.18 | 537 537 695 |
| 310.4 | 6.10 | 6.10 | 17.02 | 766 766 1280 |
| 315.4 | 16.54 | 16.54 | -0.80 | 1283 1283 – |
| 320.4 | -20.08 | -20.08 | 1.91 | – – 443 |
| 325.4 | -4.65 | -4.65 | 3.10 | – – 573 |
| 330.4 | -1.75 | -1.75 | 4.36 | – – 690 |
| 335.4 | -0.42 | -0.42 | 7.09 | – – 893 |
| 340.4 | 0.38 | 0.38 | 196.87 | 209 209 4776 |
| 345.4 | 0.93 | 0.93 | -2.74 | 332 332 – |
| 350.4 | 1.34 | 1.34 | 0.05 | 405 405 77 |
| 355.4 | 1.66 | 1.66 | 1.03 | 458 458 361 |
| 360.4 | 1.93 | 1.93 | 1.57 | 500 500 451 |
| 365.4 | 2.15 | 2.15 | 1.91 | 536 536 506 |
| 370.4 | 2.34 | 2.34 | 2.17 | 567 567 545 |
| 375.4 | 2.50 | 2.50 | 2.36 | 594 594 577 |
| 380.4 | 2.65 | 2.65 | 2.52 | 619 619 603 |
| 385.4 | 2.78 | 2.78 | 2.65 | 642 642 627 |
| 390.4 | 2.90 | 2.90 | 2.76 | 664 664 648 |
| 395.4 | 3.00 | 3.00 | 2.85 | 685 685 668 |
| 400.4 | 3.09 | 3.09 | 2.94 | 704 704 686 |
| 405.4 | 3.18 | 3.18 | 3.01 | 723 723 704 |
| 410.4 | 3.26 | 3.26 | 3.08 | 741 741 720 |
| 415.4 | 3.33 | 3.33 | 3.14 | 759 759 736 |
| 420.4 | 3.40 | 3.40 | 3.20 | 776 776 752 |
| 425.4 | 3.47 | 3.47 | 3.25 | 792 792 767 |
| 430.4 | 3.52 | 3.52 | 3.30 | 808 808 782 |
| 435.4 | 3.58 | 3.58 | 3.34 | 824 824 796 |

Where some of the whole tensor's principal values are negative and others positive the crystal is hyperbolic, and guides light on cones. These are the ranges over which the number of negative values stays the same, leaving out those narrower than 3 cm⁻¹:

| From (cm⁻¹) | To (cm⁻¹) | Signs |
| --- | --- | --- |
| 137 | 141 | two negative |
| 142 | 151 | one principal value negative |
| 207 | 212 | two negative |
| 223 | 229 | two negative |
| 229 | 242 | all three negative |
| 242 | 246 | one principal value negative |
| 266 | 275 | one principal value negative |
| 276 | 279 | all three negative |
| 287 | 299 | two negative |
| 312 | 316 | one principal value negative |
| 318 | 338 | two negative |
| 341 | 350 | one principal value negative |

A flat face binds a surface polariton near where ε rises through −1, and a small sphere resonates where it rises through −2. Taking each axis as if it were isotropic, and leaving out crossings that lie within 1 cm⁻¹ of a mode with strength along that axis:

| Axis | ε = −1 (cm⁻¹) | ε = −2 (cm⁻¹) |
| --- | --- | --- |
| x | 141, 154, 212, 239, 280, 297, 333 | 141, 154, 211, 238, 279, 295, 330 |
| y | 141, 154, 212, 239, 280, 297, 333 | 141, 154, 211, 238, 279, 295, 330 |
| z | 84, 153, 168, 245, 277, 315, 348 | 84, 152, 167, 243, 275, 315, 346 |

With a break of under 0.5 cm⁻¹ taken as none, the widest band in which ε is under −1 is 222.8–239.5 cm⁻¹ along x, 222.8–239.5 cm⁻¹ along y and 229.4–244.6 cm⁻¹ along z. Such a band can end within 1 cm⁻¹ of a mode, and so at a crossing that the table leaves out.

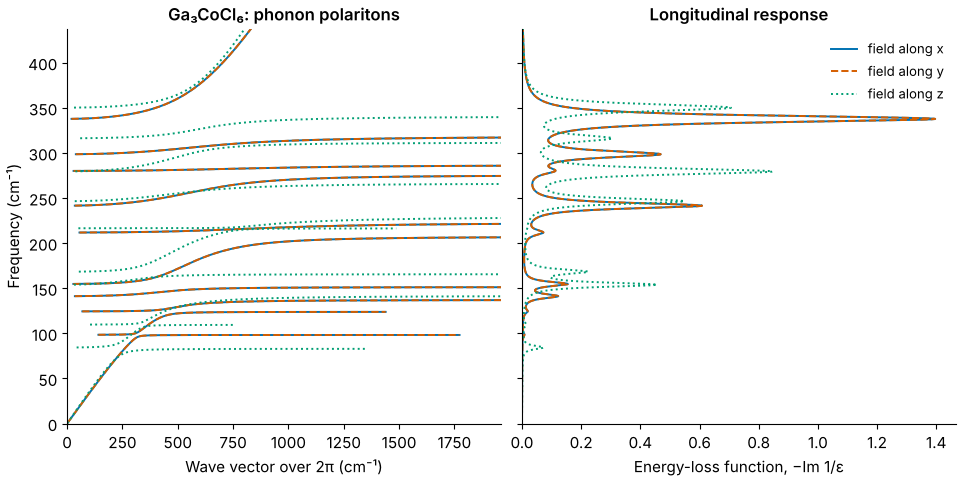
Left: the dispersion of light in polymorph S1 of Ga3CoCl6, without damping, for a field along each Cartesian axis. No wave travels where a curve is missing. Right: the energy-loss function with the assumed widths, which peaks at the longitudinal frequencies.

The widest ranges over which it is hyperbolic without a break, on a grid with steps of 0.07 cm⁻¹, are 318–338, 287–299 and 142–151 cm⁻¹.
